# Raman spectra of a single crystal: Cs2SrRhCl7, polymorph S1

The nominal charges in Cs2SrRhCl7 are Cs +1, Sr +2, Rh +3 and Cl -1.

The modes are from r²SCAN+rVV10, and the response to a field from r²SCAN, in our DFT code. The log of the vibrations tells of the occupations.

A single crystal shows a mode's Raman tensor entry by entry. With the laser polarised along i and the analyser along j, a line's area goes as the square of the entry ij, summed over a degenerate mode's partners, times (ν₀ − ν)⁴ (n + 1)/ν, as in a powder. So turning the crystal sorts the lines by symmetry. The tensors are those calculated for the Raman spectrum, in the Cartesian axes of the relaxed cell, and are printed in its log.

The largest area is that of the mode at 309 cm⁻¹ (A) in the geometry xx, where the squared entry is 17.3596 Å⁴/amu. With that as 100, at 532 nm and 300 K, the areas are:

| cm⁻¹ | Symmetry | xx | yy | zz | yz | xz | xy |
| --- | --- | --- | --- | --- | --- | --- | --- |
| 11.9 | A | 0.0 | 0.0 | 0.0 | 0.0 | 2.8 | 0.0 |
| 15.5 | B | 0.0 | 0.0 | 0.0 | 0.0 | 0.0 | 0.6 |
| 29.0 | A | 18.2 | 1.2 | 2.6 | 0.0 | 0.0 | 0.0 |
| 32.4 | B | 0.0 | 0.0 | 0.0 | 10.7 | 0.0 | 0.0 |
| 33.6 | A | 0.0 | 0.0 | 0.0 | 0.0 | 17.8 | 0.0 |
| 36.5 | B | 0.0 | 0.0 | 0.0 | 0.0 | 0.0 | 1.2 |
| 44.2 | A | 0.0 | 0.0 | 0.0 | 0.0 | 1.0 | 0.0 |
| 47.1 | A | 0.3 | 0.0 | 0.2 | 0.0 | 0.0 | 0.0 |
| 52.1 | A | 0.0 | 0.0 | 0.0 | 0.0 | 0.0 | 0.0 |
| 52.3 | B | 0.0 | 0.0 | 0.0 | 2.8 | 0.0 | 0.0 |
| 57.0 | A | 1.2 | 2.9 | 0.0 | 0.0 | 0.0 | 0.0 |
| 58.7 | B | 0.0 | 0.0 | 0.0 | 0.0 | 0.0 | 0.1 |
| 63.8 | A | 0.0 | 0.0 | 0.0 | 0.0 | 0.5 | 0.0 |
| 67.5 | A | 0.3 | 0.0 | 0.2 | 0.0 | 0.0 | 0.0 |
| 69.7 | B | 0.0 | 0.0 | 0.0 | 0.0 | 0.0 | 0.0 |
| 71.7 | A | 2.7 | 0.3 | 3.6 | 0.0 | 0.0 | 0.0 |
| 73.9 | B | 0.0 | 0.0 | 0.0 | 0.8 | 0.0 | 0.0 |
| 75.8 | A | 5.2 | 1.1 | 0.8 | 0.0 | 0.0 | 0.0 |
| 76.6 | B | 0.0 | 0.0 | 0.0 | 0.4 | 0.0 | 0.0 |
| 76.7 | B | 0.0 | 0.0 | 0.0 | 0.0 | 0.0 | 0.1 |
| 78.8 | B | 0.0 | 0.0 | 0.0 | 0.5 | 0.0 | 0.0 |
| 79.0 | A | 2.9 | 0.1 | 1.4 | 0.0 | 0.0 | 0.0 |
| 100.7 | B | 0.0 | 0.0 | 0.0 | 0.2 | 0.0 | 0.0 |
| 103.8 | B | 0.0 | 0.0 | 0.0 | 0.0 | 0.0 | 0.4 |
| 104.1 | A | 0.8 | 0.0 | 0.0 | 0.0 | 0.0 | 0.0 |
| 104.3 | A | 0.0 | 0.0 | 0.0 | 0.0 | 0.0 | 0.0 |
| 113.1 | B | 0.0 | 0.0 | 0.0 | 0.2 | 0.0 | 0.0 |
| 113.9 | A | 0.0 | 0.0 | 0.0 | 0.0 | 0.0 | 0.0 |
| 116.4 | B | 0.0 | 0.0 | 0.0 | 0.0 | 0.0 | 0.1 |
| 129.7 | B | 0.0 | 0.0 | 0.0 | 0.0 | 0.0 | 0.0 |
| 143.5 | A | 7.9 | 2.7 | 0.1 | 0.0 | 0.0 | 0.0 |
| 148.7 | A | 0.0 | 0.0 | 0.0 | 0.0 | 11.7 | 0.0 |
| 149.8 | B | 0.0 | 0.0 | 0.0 | 0.0 | 0.0 | 0.0 |
| 153.9 | A | 0.0 | 0.0 | 0.0 | 0.0 | 0.0 | 0.0 |
| 155.5 | B | 0.0 | 0.0 | 0.0 | 19.6 | 0.0 | 0.0 |
| 164.1 | A | 0.0 | 0.0 | 0.0 | 0.0 | 0.2 | 0.0 |
| 164.8 | B | 0.0 | 0.0 | 0.0 | 0.0 | 0.0 | 0.9 |
| 170.3 | A | 0.2 | 0.1 | 0.0 | 0.0 | 0.0 | 0.0 |
| 172.3 | B | 0.0 | 0.0 | 0.0 | 33.8 | 0.0 | 0.0 |
| 186.8 | B | 0.0 | 0.0 | 0.0 | 0.0 | 0.0 | 0.0 |
| 188.3 | A | 39.0 | 30.1 | 0.1 | 0.0 | 5.5 | 0.0 |
| 188.4 | A | 7.5 | 5.9 | 0.0 | 0.0 | 28.5 | 0.0 |
| 188.8 | B | 0.0 | 0.0 | 0.0 | 0.0 | 0.0 | 0.0 |
| 196.6 | A | 0.0 | 0.0 | 0.0 | 0.0 | 1.9 | 0.0 |
| 196.8 | B | 0.0 | 0.0 | 0.0 | 0.0 | 0.0 | 0.0 |
| 198.1 | A | 0.1 | 0.5 | 0.2 | 0.0 | 0.0 | 0.0 |
| 204.6 | B | 0.0 | 0.0 | 0.0 | 0.3 | 0.0 | 0.0 |
| 206.0 | A | 6.0 | 4.5 | 0.1 | 0.0 | 0.0 | 0.0 |
| 212.1 | B | 0.0 | 0.0 | 0.0 | 0.5 | 0.0 | 0.0 |
| 215.7 | A | 37.6 | 30.2 | 2.1 | 0.0 | 0.0 | 0.0 |
| 237.0 | B | 0.0 | 0.0 | 0.0 | 0.0 | 0.0 | 0.0 |
| 274.2 | B | 0.0 | 0.0 | 0.0 | 0.0 | 0.0 | 13.8 |
| 274.2 | A | 0.0 | 0.0 | 0.0 | 0.0 | 0.0 | 0.0 |
| 286.1 | A | 28.1 | 7.1 | 48.4 | 0.0 | 0.0 | 0.0 |
| 287.1 | B | 0.0 | 0.0 | 0.0 | 0.0 | 0.0 | 0.0 |
| 307.7 | B | 0.0 | 0.0 | 0.0 | 0.0 | 0.0 | 0.0 |
| 308.6 | A | 100.0 | 29.5 | 40.6 | 0.0 | 0.0 | 0.0 |
| 311.0 | A | 0.0 | 0.0 | 0.0 | 0.0 | 0.4 | 0.0 |
| 312.4 | B | 0.0 | 0.0 | 0.0 | 0.0 | 0.0 | 0.0 |
| 321.1 | B | 0.0 | 0.0 | 0.0 | 0.6 | 0.0 | 0.0 |
| 322.3 | A | 0.1 | 0.0 | 0.0 | 0.0 | 0.0 | 0.0 |
| 324.3 | B | 0.0 | 0.0 | 0.0 | 0.0 | 0.0 | 0.0 |
| 326.5 | A | 10.4 | 5.8 | 15.3 | 0.0 | 0.0 | 0.0 |

The polar modes' values are for transverse waves, and a geometry that makes a longitudinal or an oblique wave would shift them.

The Raman tensors are static ones, which hold for a laser well below the crystal's electronic transitions. On its k-mesh, r²SCAN+rVV10 gives a gap of 2.12 eV and a smallest direct gap of 2.13 eV. The r²SCAN run for the field gives a gap of 2.18 eV on its own mesh. HSE06 gives 3.54 eV, on the mesh of its run in a field. The laser's 2.33 eV lies within the range of these gaps, so the light may be absorbed, and the scattering may be resonant or nearly so.

These gaps are only a guide to where absorption starts, since semilocal functionals tend to make gaps too small, a k-mesh can miss the band edges, and excitons are left out. The modes' frequencies and symmetries don't depend on the laser, but the strengths are those of scattering far from resonance, and a spectrum measured with this laser may have different ones.

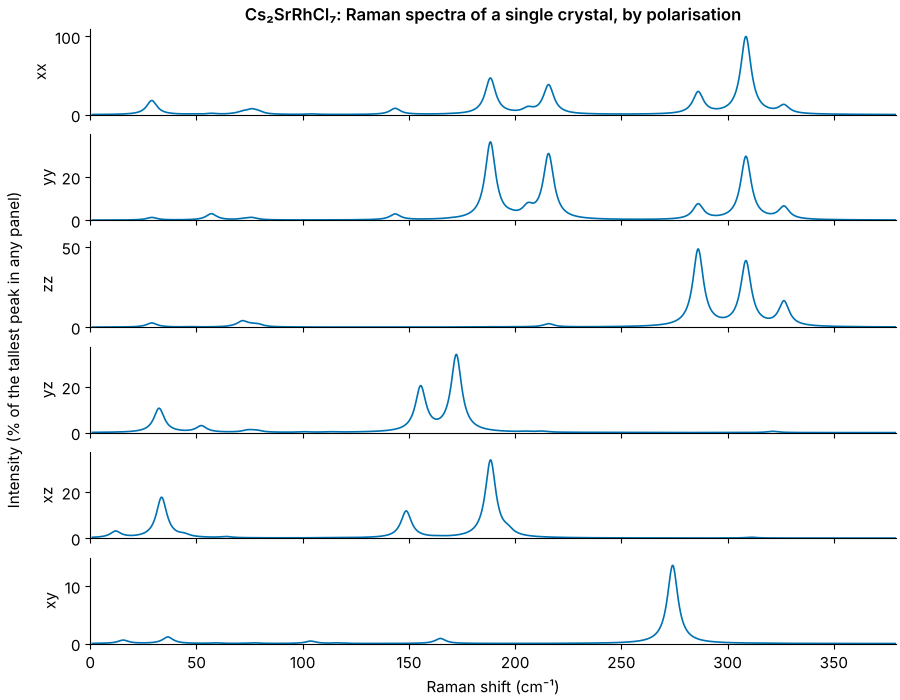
The Raman spectra of a single crystal of polymorph S1 of Cs2SrRhCl7 at 532 nm and 300 K, with resonance left out. Each panel's two letters are the Cartesian axes along which the incoming and the scattered light are polarised, and each has its own scale. Lines are drawn 6 cm⁻¹ wide.
